# The electronic properties of each polymorph of K2Na2Ca10Ag3HgCl28

The nominal charges in K2Na2Ca10Ag3HgCl28 are K +1, Na +1, Ca +2, Ag +1, Hg +1 and Cl -1. A search with a learned interatomic potential found its low states, of which a few were chosen to stand for the rest. The states were relaxed in DFT (VASP 6.6.1, r²SCAN+rVV10, PAW, a cutoff of 600 eV, no spin-orbit coupling and no U), keeping their symmetry. They were picked by the potential's energies, as the lowest states of the close polymorphs and of some unlike ones, with samples of the orderings, so some low states are left out. The relaxations used a coarser k-mesh than the final energies and bands. Spins started parallel, so other magnetic orders weren't tried here. A structure is given by its space group, its conventional cell in Å and degrees, and one atom of each site, with its Wyckoff position and fractional coordinates. Wave vectors and meshes refer to the primitive cell that was calculated, which isn't always the one printed. An atom's neighbours are those within 1.2 times the distance of its nearest, with each distance scaled by the two atoms' covalent radii, and any within the sum of those radii.

The states, with their space group (at a looser tolerance than in the listed structures), their energy in meV per atom above the lowest in DFT and in the learned potential, their volume in Å³/atom, and their r²SCAN+rVV10 gap in eV:
F1-1 (one ordering of polymorph F1), P1: 0.0, +1.2, 25.48, 0.53, spin-polarised
F3-1 (an ordered state), P1: +1.5, 0.0, 26.19, metal
F1-6 (an ordered state), P1: +1.9, +1.6, 26.00, 0.49, spin-polarised
S56 (an ordered state), P1: +3.6, +3.7, 25.94, 0.28, spin-polarised
F2-1 (one ordering of polymorph F2), P1: +3.9, +2.2, 26.51, metal
S68 (an ordered state), P1: +3.9, +3.9, 25.93, 0.32, spin-polarised
S87 (an ordered state of polymorph S68), P1: +4.8, +4.3, 25.93, 0.37, spin-polarised
S15 (an ordered state), P1: +4.8, +1.7, 26.28, 0.23, spin-polarised
F2-10 (an ordered state), P1: +5.1, +3.5, 26.47, metal
F3-18 (an ordering of polymorph F3), P1: +5.1, +3.6, 26.29, 0.22, spin-polarised
S163 (an ordered state), P1: +5.7, +5.3, 25.80, 0.47, spin-polarised
S91 (an ordered state), P1: +6.4, +4.3, 26.08, 0.24, spin-polarised
F2-31 (an ordering of polymorph F2), P1: +6.4, +3.9, 26.40, 0.17, spin-polarised
F2-98 (an ordering of polymorph F2), P1: +7.2, +5.9, 26.27, metal, spin-polarised
F3-137 (an ordering of polymorph F3), P1: +7.3, +6.4, 26.21, 0.32, spin-polarised
F1-311 (an ordering of polymorph F1), P1: +7.4, +6.6, 25.73, 0.55, spin-polarised
S1410 (an ordered state), P1: +9.6, +14.0, 24.38, 0.36, spin-polarised
F2-238 (an ordering of polymorph F2), P1: +9.7, +7.3, 26.41, 0.12, spin-polarised
F3-282 (an ordering of polymorph F3), P1: +10.1, +8.5, 26.21, 0.34, spin-polarised
S811 (an ordered state), P1: +11.4, +10.7, 25.67, 0.66, spin-polarised
F1-816 (an ordering of polymorph F1), P1: +12.4, +11.2, 25.77, 0.70, spin-polarised
F1-1367 (an ordering of polymorph F1), P1: +13.9, +16.4, 25.02, 0.51, spin-polarised
F3-646 (an ordering of polymorph F3), P1: +15.3, +12.4, 26.32, 0.47, spin-polarised
F1-SQS (a special quasirandom structure of polymorph F1), P1: +21.5, +22.6, 25.43, 0.51, spin-polarised

The polymorphs in DFT, with the static energy of the lowest state calculated for each, in meV per atom above the lowest of all and then against the competing mixture:
F1: 0.0, +47.2
F3-1: +1.5, +48.8
F1-6: +1.9, +49.1
S56: +3.6, +50.9
F2: +3.9, +51.1
S68: +3.9, +51.2
S15: +4.8, +52.0
F2-10: +5.1, +52.3
F3: +5.1, +52.3
S163: +5.7, +53.0
S91: +6.4, +53.7
S1410: +9.6, +56.8
S811: +11.4, +58.6
In static DFT K2Na2Ca10Ag3HgCl28 lies 47.2 meV/atom above AgCl, HgCl, NaCl, KCaCl3 and CaCl2, which are DFT's lowest mixture of the solids that the potential put in a mixture at any temperature. With the potential's free energies shifted by DFT, the lowest polymorph with DFT and its free energy above the products in meV per atom are F1 at +46.0 at 100 K, F1 at +45.2 at 300 K, F1 at +44.4 at 450 K, F2 at +42.3 at 600 K and F2 at +40.0 at 900 K. On that basis, at 100, 300, 450 and 600 K K2Na2Ca10Ag3HgCl28 is unstable, and would split into AgCl, CaCl2, HgCl, KCaCl3 and NaCl; at 900 K it is unstable, and would split into AgCl, CaCl2, KCaCl3, NaCl, Hg gas and HgCl2 gas.

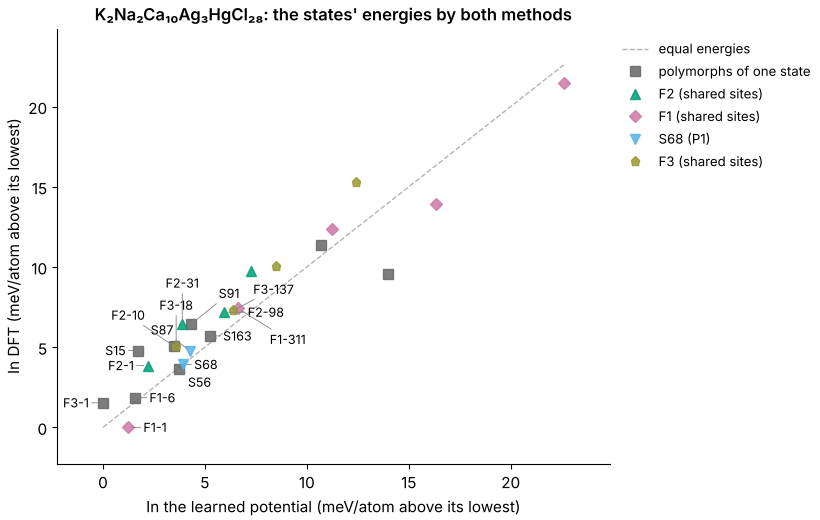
The static energies of the 24 states relaxed in r²SCAN+rVV10 against the learned potential's, by polymorph. DFT puts F1-1 lowest, and the potential's lowest of these, F3-1, 1.5 meV/atom above it. After a common shift the two differ by 1.7 meV/atom, as a root mean square.

## Each polymorph's properties

Each polymorph has its own properties, averaged over its own orderings and no others. An ordering's share is the potential's, for all the orderings that it stands for, times the Boltzmann factor of what DFT changes in the energy of its cell. Where one ordering's DFT energy is rough, its polymorph keeps the potential's shares, and DFT moves no weight. An error of 1 meV per atom in a large cell is several kT, so DFT's shares can fall on one ordering by chance, and the average under the potential's own shares follows in brackets. The spread is that over the orderings. The polymorphs' properties are for static structures, with no thermal expansion and no shift of the gap by vibrations.

Polymorph F1 at 100 K: F1-1 100%. That is 1.0 effective orderings, and the weights are the potential's.
volume: 25.48 Å³/atom
r²SCAN+rVV10 gap: 0.528 eV
r²SCAN+rVV10 direct gap: 1.378 eV
net moment: 0.022 μB/atom
mean inverse hole mass: 0.23 per electron mass
mean inverse electron mass: 0.32 per electron mass

Polymorph F1 at 200 K: F1-1 100%. That is 1.0 effective orderings, and DFT moved 0.8% of the weight.
volume: 25.48 Å³/atom, spread 0.00 (25.48)
r²SCAN+rVV10 gap: 0.528 eV, spread 0.000 (0.528)
r²SCAN+rVV10 direct gap: 1.378 eV, spread 0.000 (1.379)
net moment: 0.022 μB/atom
mean inverse hole mass: 0.23 per electron mass, spread 0.00 (0.23)
mean inverse electron mass: 0.32 per electron mass, spread 0.00 (0.32)

Polymorph F1 at 300 K: F1-1 100%. That is 1.0 effective orderings, and DFT moved 8.8% of the weight.
volume: 25.48 Å³/atom, spread 0.01 (25.50)
r²SCAN+rVV10 gap: 0.528 eV, spread 0.001 (0.530)
r²SCAN+rVV10 direct gap: 1.379 eV, spread 0.002 (1.382)
net moment: 0.022 μB/atom
mean inverse hole mass: 0.23 per electron mass, spread 0.00 (0.23)
mean inverse electron mass: 0.32 per electron mass, spread 0.00 (0.32)

Polymorph F1 at 450 K: F1-1 94%, F1-311 5.2%. That is 1.1 effective orderings, and DFT moved 35% of the weight.
volume: 25.49 Å³/atom, spread 0.07 (25.58)
r²SCAN+rVV10 gap: 0.530 eV, spread 0.010 (0.540)
r²SCAN+rVV10 direct gap: 1.380 eV, spread 0.009 (1.392)
net moment: 0.022 μB/atom
mean inverse hole mass: 0.23 per electron mass, spread 0.01 (0.22)
mean inverse electron mass: 0.32 per electron mass, spread 0.02 (0.34)

Polymorph F1 at 600 K: F1-1 65%, F1-311 19%, F1-1367 12%, F1-816 3.8%. That is 2.1 effective orderings, and DFT moved 45% of the weight.
volume: 25.48 Å³/atom, spread 0.20 (25.65)
r²SCAN+rVV10 gap: 0.537 eV, spread 0.035 (0.563)
r²SCAN+rVV10 direct gap: 1.378 eV, spread 0.026 (1.396)
net moment: 0.022 μB/atom
mean inverse hole mass: 0.23 per electron mass, spread 0.04 (0.21)
mean inverse electron mass: 0.35 per electron mass, spread 0.05 (0.35)

Polymorph F1 at 750 K: F1-1367 39%, F1-1 27%, F1-311 23%, F1-816 10%. That is 3.4 effective orderings, and DFT moved 44% of the weight.
volume: 25.39 Å³/atom, spread 0.31 (25.65)
r²SCAN+rVV10 gap: 0.544 eV, spread 0.055 (0.584)
r²SCAN+rVV10 direct gap: 1.362 eV, spread 0.039 (1.390)
net moment: 0.022 μB/atom
mean inverse hole mass: 0.23 per electron mass, spread 0.07 (0.18)
mean inverse electron mass: 0.38 per electron mass, spread 0.07 (0.34)

Polymorph F1 at 900 K: F1-1367 60%, F1-311 18%, F1-816 13%, F1-1 10%. That is 2.4 effective orderings, and DFT moved 44% of the weight.
volume: 25.29 Å³/atom, spread 0.33 (25.59)
r²SCAN+rVV10 gap: 0.545 eV, spread 0.062 (0.593)
r²SCAN+rVV10 direct gap: 1.348 eV, spread 0.039 (1.379)
net moment: 0.022 μB/atom
mean inverse hole mass: 0.23 per electron mass, spread 0.08 (0.17)
mean inverse electron mass: 0.40 per electron mass, spread 0.07 (0.35)

Polymorph F1 at 1050 K: F1-1367 71%, F1-816 13%, F1-311 12%, F1-1 4.0%. That is 1.9 effective orderings, and DFT moved 39% of the weight.
volume: 25.22 Å³/atom, spread 0.32 (25.51)
r²SCAN+rVV10 gap: 0.543 eV, spread 0.063 (0.592)
r²SCAN+rVV10 direct gap: 1.339 eV, spread 0.035 (1.367)
net moment: 0.022 μB/atom
mean inverse hole mass: 0.23 per electron mass, spread 0.08 (0.17)
mean inverse electron mass: 0.41 per electron mass, spread 0.07 (0.36)

Polymorph F1 at 1200 K: F1-1367 77%, F1-816 12%, F1-311 8.9%, F1-1 1.9%. That is 1.6 effective orderings, and DFT moved 34% of the weight.
volume: 25.18 Å³/atom, spread 0.30 (25.43)
r²SCAN+rVV10 gap: 0.540 eV, spread 0.062 (0.585)
r²SCAN+rVV10 direct gap: 1.334 eV, spread 0.031 (1.358)
net moment: 0.022 μB/atom
mean inverse hole mass: 0.23 per electron mass, spread 0.07 (0.18)
mean inverse electron mass: 0.42 per electron mass, spread 0.07 (0.37)

Polymorph F1 at 1500 K: F1-1367 84%, F1-816 10%, F1-311 5.0%. That is 1.4 effective orderings, and DFT moved 23% of the weight.
volume: 25.13 Å³/atom, spread 0.26 (25.30)
r²SCAN+rVV10 gap: 0.534 eV, spread 0.057 (0.567)
r²SCAN+rVV10 direct gap: 1.329 eV, spread 0.026 (1.344)
net moment: 0.022 μB/atom
mean inverse hole mass: 0.24 per electron mass, spread 0.07 (0.20)
mean inverse electron mass: 0.43 per electron mass, spread 0.06 (0.39)

Polymorph F1 at 1800 K: F1-1367 88%, F1-816 8.1%, F1-311 3.1%. That is 1.3 effective orderings, and DFT moved 15% of the weight.
volume: 25.11 Å³/atom, spread 0.23 (25.22)
r²SCAN+rVV10 gap: 0.530 eV, spread 0.052 (0.553)
r²SCAN+rVV10 direct gap: 1.326 eV, spread 0.022 (1.335)
net moment: 0.022 μB/atom
mean inverse hole mass: 0.25 per electron mass, spread 0.06 (0.22)
mean inverse electron mass: 0.44 per electron mass, spread 0.06 (0.41)

Polymorph F3-1, which is taken as one ordered structure:
volume: 26.19 Å³/atom
share that is metallic: 1.00
r²SCAN+rVV10 gap: 0.000 eV
density of states at the Fermi level: 0.070 per eV and atom

Polymorph F1-6, which is taken as one ordered structure:
volume: 26.00 Å³/atom
r²SCAN+rVV10 gap: 0.492 eV
r²SCAN+rVV10 direct gap: 1.316 eV
net moment: 0.022 μB/atom
mean inverse hole mass: 0.06 per electron mass
mean inverse electron mass: 0.28 per electron mass

Polymorph S56, which is taken as one ordered structure:
volume: 25.94 Å³/atom
r²SCAN+rVV10 gap: 0.279 eV
r²SCAN+rVV10 direct gap: 1.336 eV
net moment: 0.022 μB/atom
mean inverse hole mass: 0.23 per electron mass
mean inverse electron mass: 0.39 per electron mass

Polymorph F2 at 100 K: F2-1 100%. That is 1.0 effective orderings, and DFT moved 1.6% of the weight.
volume: 26.51 Å³/atom, spread 0.00 (26.50)
share that is metallic: 1.00, spread 0.01 (0.98)
r²SCAN+rVV10 gap: 0.000 eV, spread 0.002 (0.003)
r²SCAN+rVV10 direct gap: 1.099 eV, spread 0.000 (1.099), for under 0.05% of the weight
density of states at the Fermi level: 0.060 per eV and atom, spread 0.000 (0.060)
mean inverse hole mass: 0.20 per electron mass, for under 0.05% of the weight
mean inverse electron mass: 0.56 per electron mass, for under 0.05% of the weight

Polymorph F2 at 200 K: F2-1 94%, F2-31 4.1%, F2-98 1.7%. That is 1.1 effective orderings, and DFT moved 30% of the weight.
volume: 26.50 Å³/atom, spread 0.04 (26.47)
share that is metallic: 0.96, spread 0.20 (0.66)
r²SCAN+rVV10 gap: 0.007 eV, spread 0.034 (0.058)
r²SCAN+rVV10 direct gap: 1.099 eV, spread 0.004 (1.099), over 4.1% of the weight
net moment: 0.001 μB/atom, spread 0.004 (0.007)
density of states at the Fermi level: 0.060 per eV and atom, spread 0.003 (0.060)
mean inverse hole mass: 0.20 per electron mass, spread 0.00 (0.20), over 4.1% of the weight
mean inverse electron mass: 0.56 per electron mass, spread 0.00 (0.56), over 4.1% of the weight

Polymorph F2 at 300 K: F2-1 61%, F2-31 22%, F2-98 16%. That is 2.2 effective orderings, and DFT moved 40% of the weight.
volume: 26.44 Å³/atom, spread 0.09 (26.43)
share that is metallic: 0.78, spread 0.42 (0.38)
r²SCAN+rVV10 gap: 0.038 eV, spread 0.072 (0.107)
r²SCAN+rVV10 direct gap: 1.102 eV, spread 0.020 (1.101), over 22% of the weight
net moment: 0.006 μB/atom, spread 0.009 (0.014)
density of states at the Fermi level: 0.065 per eV and atom, spread 0.010 (0.063), over 78% of the weight
mean inverse hole mass: 0.21 per electron mass, spread 0.01 (0.21), over 22% of the weight
mean inverse electron mass: 0.56 per electron mass, spread 0.01 (0.56), over 22% of the weight

Polymorph F2 at 450 K: F2-98 39%, F2-31 35%, F2-1 22%, F2-238 4.4%. That is 3.1 effective orderings, and DFT moved 32% of the weight.
volume: 26.37 Å³/atom, spread 0.09 (26.40)
share that is metallic: 0.61, spread 0.49 (0.29)
r²SCAN+rVV10 gap: 0.065 eV, spread 0.082 (0.119)
r²SCAN+rVV10 direct gap: 1.118 eV, spread 0.052 (1.116), over 39% of the weight
net moment: 0.011 μB/atom, spread 0.009 (0.016)
density of states at the Fermi level: 0.076 per eV and atom, spread 0.012 (0.073), over 61% of the weight
mean inverse hole mass: 0.21 per electron mass, spread 0.02 (0.21), over 39% of the weight
mean inverse electron mass: 0.57 per electron mass, spread 0.04 (0.57), over 39% of the weight

Polymorph F2 at 600 K: F2-98 45%, F2-31 33%, F2-238 13%, F2-1 9.5%. That is 3.0 effective orderings, and DFT moved 25% of the weight.
volume: 26.35 Å³/atom, spread 0.08 (26.38)
share that is metallic: 0.54, spread 0.50 (0.29)
r²SCAN+rVV10 gap: 0.071 eV, spread 0.080 (0.112)
r²SCAN+rVV10 direct gap: 1.147 eV, spread 0.075 (1.145), over 46% of the weight
net moment: 0.013 μB/atom, spread 0.008 (0.017)
density of states at the Fermi level: 0.081 per eV and atom, spread 0.010 (0.080), over 54% of the weight
mean inverse hole mass: 0.22 per electron mass, spread 0.03 (0.22), over 46% of the weight
mean inverse electron mass: 0.59 per electron mass, spread 0.05 (0.59), over 46% of the weight

Polymorph F2 at 750 K: F2-98 43%, F2-31 28%, F2-238 24%, F2-1 5.0%. That is 3.1 effective orderings, and DFT moved 20% of the weight.
volume: 26.35 Å³/atom, spread 0.07 (26.38)
share that is metallic: 0.48, spread 0.50 (0.28)
r²SCAN+rVV10 gap: 0.075 eV, spread 0.076 (0.106)
r²SCAN+rVV10 direct gap: 1.176 eV, spread 0.083 (1.174), over 52% of the weight
net moment: 0.014 μB/atom, spread 0.008 (0.017)
density of states at the Fermi level: 0.083 per eV and atom, spread 0.008 (0.082), over 48% of the weight
mean inverse hole mass: 0.23 per electron mass, spread 0.03 (0.23), over 52% of the weight
mean inverse electron mass: 0.61 per electron mass, spread 0.06 (0.61), over 52% of the weight

Polymorph F2 at 900 K: F2-98 39%, F2-238 34%, F2-31 23%, F2-1 3.1%. That is 3.0 effective orderings, and DFT moved 16% of the weight.
volume: 26.36 Å³/atom, spread 0.07 (26.38)
share that is metallic: 0.42, spread 0.49 (0.26)
r²SCAN+rVV10 gap: 0.080 eV, spread 0.072 (0.103)
r²SCAN+rVV10 direct gap: 1.198 eV, spread 0.081 (1.196), over 58% of the weight
net moment: 0.015 μB/atom, spread 0.008 (0.017)
density of states at the Fermi level: 0.084 per eV and atom, spread 0.007 (0.083), over 42% of the weight
mean inverse hole mass: 0.24 per electron mass, spread 0.03 (0.24), over 58% of the weight
mean inverse electron mass: 0.62 per electron mass, spread 0.06 (0.62), over 58% of the weight

Polymorph F2 at 1050 K: F2-238 43%, F2-98 35%, F2-31 20%, F2-1 2.0%. That is 2.9 effective orderings, and DFT moved 13% of the weight.
volume: 26.36 Å³/atom, spread 0.07 (26.38)
share that is metallic: 0.37, spread 0.48 (0.24)
r²SCAN+rVV10 gap: 0.084 eV, spread 0.068 (0.101)
r²SCAN+rVV10 direct gap: 1.213 eV, spread 0.077 (1.212), over 63% of the weight
net moment: 0.015 μB/atom, spread 0.007 (0.017)
density of states at the Fermi level: 0.084 per eV and atom, spread 0.006 (0.084), over 37% of the weight
mean inverse hole mass: 0.25 per electron mass, spread 0.03 (0.24), over 63% of the weight
mean inverse electron mass: 0.64 per electron mass, spread 0.05 (0.63), over 63% of the weight

Polymorph F2 at 1200 K: F2-238 50%, F2-98 32%, F2-31 17%, F2-1 1.5%. That is 2.6 effective orderings, and DFT moved 11% of the weight.
volume: 26.37 Å³/atom, spread 0.07 (26.38)
share that is metallic: 0.33, spread 0.47 (0.22)
r²SCAN+rVV10 gap: 0.087 eV, spread 0.064 (0.101)
r²SCAN+rVV10 direct gap: 1.223 eV, spread 0.072 (1.222), over 67% of the weight
net moment: 0.016 μB/atom, spread 0.007 (0.018)
density of states at the Fermi level: 0.084 per eV and atom, spread 0.005 (0.084), over 33% of the weight
mean inverse hole mass: 0.25 per electron mass, spread 0.03 (0.25), over 67% of the weight
mean inverse electron mass: 0.64 per electron mass, spread 0.05 (0.64), over 67% of the weight

Polymorph F2 at 1500 K: F2-238 60%, F2-98 26%, F2-31 13%. That is 2.2 effective orderings, and DFT moved 7.7% of the weight.
volume: 26.37 Å³/atom, spread 0.06 (26.38)
share that is metallic: 0.27, spread 0.44 (0.19)
r²SCAN+rVV10 gap: 0.092 eV, spread 0.059 (0.102)
r²SCAN+rVV10 direct gap: 1.236 eV, spread 0.063 (1.235), over 73% of the weight
net moment: 0.017 μB/atom, spread 0.007 (0.018)
density of states at the Fermi level: 0.085 per eV and atom, spread 0.005 (0.085), over 27% of the weight
mean inverse hole mass: 0.25 per electron mass, spread 0.02 (0.25), over 73% of the weight
mean inverse electron mass: 0.65 per electron mass, spread 0.04 (0.65), over 73% of the weight

Polymorph F2 at 1800 K: F2-238 67%, F2-98 22%, F2-31 11%. That is 2.0 effective orderings, and DFT moved 5.7% of the weight.
volume: 26.38 Å³/atom, spread 0.06 (26.39)
share that is metallic: 0.23, spread 0.42 (0.17)
r²SCAN+rVV10 gap: 0.095 eV, spread 0.054 (0.102)
r²SCAN+rVV10 direct gap: 1.242 eV, spread 0.057 (1.242), over 77% of the weight
net moment: 0.018 μB/atom, spread 0.006 (0.018)
density of states at the Fermi level: 0.085 per eV and atom, spread 0.004 (0.085), over 23% of the weight
mean inverse hole mass: 0.26 per electron mass, spread 0.02 (0.26), over 77% of the weight
mean inverse electron mass: 0.66 per electron mass, spread 0.04 (0.66), over 77% of the weight

Polymorph S68, which is taken as one ordered structure:
volume: 25.93 Å³/atom
r²SCAN+rVV10 gap: 0.321 eV
r²SCAN+rVV10 direct gap: 1.328 eV
net moment: 0.022 μB/atom
mean inverse hole mass: 0.22 per electron mass
mean inverse electron mass: 0.38 per electron mass

Polymorph S15, which is taken as one ordered structure:
volume: 26.28 Å³/atom
r²SCAN+rVV10 gap: 0.225 eV
r²SCAN+rVV10 direct gap: 1.448 eV
net moment: 0.021 μB/atom
mean inverse hole mass: 0.25 per electron mass
mean inverse electron mass: 0.56 per electron mass

Polymorph F2-10, which is taken as one ordered structure:
volume: 26.47 Å³/atom
share that is metallic: 1.00
r²SCAN+rVV10 gap: 0.000 eV
density of states at the Fermi level: 0.064 per eV and atom

Polymorph F3 at 100 K: F3-18 99%. That is 1.0 effective orderings, and DFT moved 0.6% of the weight.
volume: 26.29 Å³/atom, spread 0.01 (26.29)
r²SCAN+rVV10 gap: 0.222 eV, spread 0.008 (0.221)
r²SCAN+rVV10 direct gap: 1.369 eV, spread 0.007 (1.369)
net moment: 0.021 μB/atom
mean inverse hole mass: 0.24 per electron mass, spread 0.01 (0.24)
mean inverse electron mass: 0.32 per electron mass, spread 0.01 (0.32)

Polymorph F3 at 200 K: F3-18 90%, F3-137 10%. That is 1.2 effective orderings, and DFT moved 8.1% of the weight.
volume: 26.28 Å³/atom, spread 0.03 (26.29)
r²SCAN+rVV10 gap: 0.232 eV, spread 0.031 (0.224)
r²SCAN+rVV10 direct gap: 1.378 eV, spread 0.028 (1.371)
net moment: 0.021 μB/atom, spread 0.000 (0.021)
mean inverse hole mass: 0.24 per electron mass, spread 0.03 (0.24)
mean inverse electron mass: 0.31 per electron mass, spread 0.03 (0.32)

Polymorph F3 at 300 K: F3-18 69%, F3-137 30%. That is 1.8 effective orderings, and DFT moved 17% of the weight.
volume: 26.27 Å³/atom, spread 0.04 (26.28)
r²SCAN+rVV10 gap: 0.253 eV, spread 0.047 (0.235)
r²SCAN+rVV10 direct gap: 1.397 eV, spread 0.042 (1.381)
net moment: 0.021 μB/atom, spread 0.000 (0.021)
mean inverse hole mass: 0.22 per electron mass, spread 0.04 (0.23)
mean inverse electron mass: 0.30 per electron mass, spread 0.04 (0.31)

Polymorph F3 at 450 K: F3-137 55%, F3-18 41%, F3-282 3.9%. That is 2.1 effective orderings, and DFT moved 18% of the weight.
volume: 26.24 Å³/atom, spread 0.04 (26.26)
r²SCAN+rVV10 gap: 0.282 eV, spread 0.051 (0.268)
r²SCAN+rVV10 direct gap: 1.423 eV, spread 0.046 (1.410)
net moment: 0.021 μB/atom, spread 0.000 (0.021)
mean inverse hole mass: 0.20 per electron mass, spread 0.04 (0.21)
mean inverse electron mass: 0.29 per electron mass, spread 0.07 (0.31)

Polymorph F3 at 600 K: F3-137 63%, F3-18 26%, F3-282 11%. That is 2.1 effective orderings, and DFT moved 15% of the weight.
volume: 26.23 Å³/atom, spread 0.04 (26.24)
r²SCAN+rVV10 gap: 0.300 eV, spread 0.048 (0.297)
r²SCAN+rVV10 direct gap: 1.439 eV, spread 0.042 (1.434)
net moment: 0.021 μB/atom, spread 0.000 (0.021)
mean inverse hole mass: 0.18 per electron mass, spread 0.04 (0.18)
mean inverse electron mass: 0.30 per electron mass, spread 0.11 (0.32)

Polymorph F3 at 750 K: F3-137 62%, F3-282 18%, F3-18 17%, F3-646 2.6%. That is 2.2 effective orderings, and DFT moved 14% of the weight.
volume: 26.23 Å³/atom, spread 0.04 (26.24)
r²SCAN+rVV10 gap: 0.313 eV, spread 0.048 (0.319)
r²SCAN+rVV10 direct gap: 1.449 eV, spread 0.038 (1.450)
net moment: 0.022 μB/atom, spread 0.000 (0.022)
mean inverse hole mass: 0.17 per electron mass, spread 0.04 (0.17)
mean inverse electron mass: 0.32 per electron mass, spread 0.13 (0.35)

Polymorph F3 at 900 K: F3-137 58%, F3-282 24%, F3-18 12%, F3-646 6.0%. That is 2.4 effective orderings, and DFT moved 14% of the weight.
volume: 26.23 Å³/atom, spread 0.04 (26.24)
r²SCAN+rVV10 gap: 0.324 eV, spread 0.052 (0.337)
r²SCAN+rVV10 direct gap: 1.457 eV, spread 0.035 (1.461)
net moment: 0.022 μB/atom, spread 0.000 (0.022)
mean inverse hole mass: 0.16 per electron mass, spread 0.04 (0.15)
mean inverse electron mass: 0.34 per electron mass, spread 0.14 (0.36)

Polymorph F3 at 1050 K: F3-137 52%, F3-282 28%, F3-646 11%, F3-18 9.0%. That is 2.7 effective orderings, and DFT moved 13% of the weight.
volume: 26.23 Å³/atom, spread 0.04 (26.24)
r²SCAN+rVV10 gap: 0.335 eV, spread 0.058 (0.353)
r²SCAN+rVV10 direct gap: 1.463 eV, spread 0.034 (1.469)
net moment: 0.022 μB/atom, spread 0.000 (0.022)
mean inverse hole mass: 0.16 per electron mass, spread 0.04 (0.14)
mean inverse electron mass: 0.36 per electron mass, spread 0.15 (0.38)

Polymorph F3 at 1200 K: F3-137 47%, F3-282 30%, F3-646 16%, F3-18 6.9%. That is 2.9 effective orderings, and DFT moved 13% of the weight.
volume: 26.23 Å³/atom, spread 0.04 (26.25)
r²SCAN+rVV10 gap: 0.346 eV, spread 0.063 (0.366)
r²SCAN+rVV10 direct gap: 1.468 eV, spread 0.033 (1.476)
net moment: 0.022 μB/atom, spread 0.000 (0.022)
mean inverse hole mass: 0.15 per electron mass, spread 0.04 (0.13)
mean inverse electron mass: 0.37 per electron mass, spread 0.15 (0.39)

Polymorph F3 at 1500 K: F3-137 37%, F3-282 31%, F3-646 28%, F3-18 4.4%. That is 3.2 effective orderings, and DFT moved 13% of the weight.
volume: 26.24 Å³/atom, spread 0.05 (26.26)
r²SCAN+rVV10 gap: 0.366 eV, spread 0.071 (0.386)
r²SCAN+rVV10 direct gap: 1.477 eV, spread 0.032 (1.484)
net moment: 0.022 μB/atom, spread 0.000 (0.022)
mean inverse hole mass: 0.13 per electron mass, spread 0.05 (0.12)
mean inverse electron mass: 0.39 per electron mass, spread 0.14 (0.40)

Polymorph F3 at 1800 K: F3-646 38%, F3-282 30%, F3-137 29%, F3-18 3.0%. That is 3.1 effective orderings, and DFT moved 12% of the weight.
volume: 26.25 Å³/atom, spread 0.05 (26.27)
r²SCAN+rVV10 gap: 0.383 eV, spread 0.074 (0.400)
r²SCAN+rVV10 direct gap: 1.484 eV, spread 0.031 (1.490)
net moment: 0.022 μB/atom, spread 0.000 (0.022)
mean inverse hole mass: 0.12 per electron mass, spread 0.05 (0.11)
mean inverse electron mass: 0.40 per electron mass, spread 0.14 (0.40)

Polymorph S163, which is taken as one ordered structure:
volume: 25.80 Å³/atom
r²SCAN+rVV10 gap: 0.475 eV
r²SCAN+rVV10 direct gap: 1.141 eV
net moment: 0.022 μB/atom
mean inverse hole mass: 0.08 per electron mass
mean inverse electron mass: 0.11 per electron mass

Polymorph S91, which is taken as one ordered structure:
volume: 26.08 Å³/atom
r²SCAN+rVV10 gap: 0.240 eV
r²SCAN+rVV10 direct gap: 1.509 eV
net moment: 0.022 μB/atom
mean inverse hole mass: 0.28 per electron mass
mean inverse electron mass: 0.71 per electron mass

Polymorph S1410, which is taken as one ordered structure:
volume: 24.38 Å³/atom
r²SCAN+rVV10 gap: 0.363 eV
r²SCAN+rVV10 direct gap: 1.281 eV
net moment: 0.022 μB/atom
mean inverse hole mass: 0.06 per electron mass
mean inverse electron mass: 0.21 per electron mass

Polymorph S811, which is taken as one ordered structure:
volume: 25.67 Å³/atom
r²SCAN+rVV10 gap: 0.662 eV
r²SCAN+rVV10 direct gap: 1.091 eV
net moment: 0.022 μB/atom
mean inverse hole mass: 0.06 per electron mass
mean inverse electron mass: 0.22 per electron mass

The average r²SCAN+rVV10 gap of polymorph F2 at 300 K, as each ordering's share times its value:
F2-1: 0.6137 × 0.000 = 0.0000
F2-31: 0.2210 × 0.172 = 0.0381
F2-98: 0.1621 × 0.000 = 0.0000
F2-238: 0.0032 × 0.115 = 0.0004
The sum is 0.0385 over shares of 1.0000, which gives 0.038 eV.

The average r²SCAN+rVV10 gap of polymorph F2 at 900 K, as each ordering's share times its value:
F2-98: 0.3937 × 0.000 = 0.0000
F2-238: 0.3431 × 0.115 = 0.0395
F2-31: 0.2327 × 0.172 = 0.0401
F2-1: 0.0306 × 0.000 = 0.0000
The sum is 0.0796 over shares of 1.0001, which gives 0.080 eV.

The average r²SCAN+rVV10 gap of polymorph F1 at 300 K, as each ordering's share times its value:
F1-1: 0.9974 × 0.528 = 0.5270
F1-311: 0.0026 × 0.545 = 0.0014
The sum is 0.5285 over shares of 1.0000, which gives 0.528 eV.

The average r²SCAN+rVV10 gap of polymorph F1 at 900 K, as each ordering's share times its value:
F1-1367: 0.5962 × 0.514 = 0.3063
F1-311: 0.1780 × 0.545 = 0.0971
F1-816: 0.1276 × 0.704 = 0.0898
F1-1: 0.0982 × 0.528 = 0.0519
The sum is 0.5452 over shares of 1.0000, which gives 0.545 eV.

The average r²SCAN+rVV10 gap of polymorph F3 at 300 K, as each ordering's share times its value:
F3-18: 0.6923 × 0.221 = 0.1531
F3-137: 0.3037 × 0.323 = 0.0982
F3-282: 0.0039 × 0.340 = 0.0013
The sum is 0.2527 over shares of 0.9999, which gives 0.253 eV.

The average r²SCAN+rVV10 gap of polymorph F3 at 900 K, as each ordering's share times its value:
F3-137: 0.5804 × 0.323 = 0.1876
F3-282: 0.2382 × 0.340 = 0.0811
F3-18: 0.1212 × 0.221 = 0.0268
F3-646: 0.0602 × 0.474 = 0.0285
The sum is 0.3240 over shares of 1.0000, which gives 0.324 eV.

The mean density of states of polymorph F2 at 300 K, per eV and atom, every 0.2 eV from -8 eV, with each ordering's valence top or Fermi level at 0:
0.00 0.00 0.00 0.00 0.00 0.02 0.14 0.35 0.39 0.15 0.04 0.01 0.09 0.10 0.20 0.49 0.82 1.15 1.39 1.44 1.62 1.71 1.84 1.84 1.67 1.54 1.56 1.27 0.83 0.56 0.36 0.30 0.28 0.23 0.17 0.05 0.01 0.00 0.01 0.06 0.07 0.05 0.04 0.00 0.00 0.00 0.00 0.00 0.00 0.00 0.00 0.00 0.00 0.00 0.04 0.11 0.06 0.05 0.16 0.35 0.61 0.88 1.07 1.18 1.11 1.11 0.98 0.84 0.81

The mean density of states of polymorph F2 at 900 K, per eV and atom, every 0.2 eV from -8 eV, with each ordering's valence top or Fermi level at 0:
0.00 0.00 0.00 0.00 0.00 0.00 0.01 0.16 0.37 0.34 0.17 0.04 0.04 0.11 0.24 0.38 0.69 1.03 1.27 1.41 1.53 1.61 1.81 1.85 1.73 1.59 1.59 1.47 1.03 0.63 0.42 0.34 0.25 0.26 0.15 0.06 0.03 0.00 0.01 0.05 0.07 0.04 0.04 0.01 0.00 0.00 0.00 0.00 0.00 0.00 0.00 0.00 0.00 0.01 0.03 0.07 0.06 0.07 0.14 0.22 0.41 0.77 1.04 1.18 1.18 1.18 1.06 0.84 0.74

The mean density of states of polymorph F1 at 300 K, per eV and atom, every 0.2 eV from -8 eV, with each ordering's valence top or Fermi level at 0:
0.00 0.00 0.00 0.00 0.00 0.00 0.00 0.00 0.00 0.07 0.37 0.37 0.26 0.01 0.07 0.15 0.39 0.85 1.25 1.40 1.48 1.44 1.47 1.59 1.81 1.81 1.78 1.42 1.32 1.06 0.75 0.28 0.18 0.18 0.23 0.33 0.25 0.02 0.00 0.03 0.07 0.00 0.01 0.08 0.01 0.00 0.00 0.00 0.00 0.00 0.00 0.00 0.00 0.00 0.00 0.00 0.01 0.06 0.12 0.16 0.32 0.43 0.78 1.04 1.00 1.10 1.20 1.16 0.90 0.98

The mean density of states of polymorph F1 at 900 K, per eV and atom, every 0.2 eV from -8 eV, with each ordering's valence top or Fermi level at 0:
0.00 0.00 0.00 0.00 0.00 0.00 0.00 0.00 0.00 0.07 0.34 0.39 0.24 0.04 0.15 0.37 0.57 0.90 1.13 1.29 1.36 1.45 1.47 1.59 1.66 1.67 1.60 1.46 1.34 1.03 0.75 0.42 0.34 0.27 0.25 0.20 0.20 0.06 0.00 0.03 0.07 0.00 0.01 0.07 0.02 0.00 0.00 0.00 0.00 0.00 0.00 0.00 0.00 0.00 0.00 0.01 0.07 0.08 0.15 0.30 0.39 0.57 0.84 0.98 1.03 1.06 1.08 1.10 0.95

The mean density of states of polymorph F3 at 300 K, per eV and atom, every 0.2 eV from -8 eV, with each ordering's valence top or Fermi level at 0:
0.00 0.00 0.00 0.00 0.00 0.01 0.12 0.31 0.40 0.20 0.03 0.03 0.13 0.19 0.15 0.28 0.47 0.71 1.08 1.34 1.36 1.45 1.63 1.69 1.73 1.67 1.67 1.67 1.52 1.12 0.62 0.28 0.30 0.22 0.18 0.03 0.00 0.00 0.00 0.05 0.06 0.04 0.06 0.01 0.00 0.00 0.00 0.00 0.00 0.00 0.00 0.00 0.00 0.00 0.00 0.05 0.12 0.14 0.13 0.16 0.22 0.37 0.77 1.03 1.27 1.15 1.07 1.09 0.89

The mean density of states of polymorph F3 at 900 K, per eV and atom, every 0.2 eV from -8 eV, with each ordering's valence top or Fermi level at 0:
0.00 0.00 0.00 0.00 0.00 0.00 0.05 0.17 0.31 0.27 0.17 0.11 0.11 0.18 0.16 0.47 0.77 0.99 1.24 1.45 1.52 1.64 1.73 1.66 1.67 1.64 1.52 1.39 1.12 0.78 0.48 0.27 0.31 0.22 0.17 0.04 0.00 0.00 0.00 0.04 0.06 0.02 0.06 0.03 0.00 0.00 0.00 0.00 0.00 0.00 0.00 0.00 0.00 0.00 0.00 0.03 0.11 0.17 0.14 0.27 0.52 0.69 0.99 1.16 1.24 1.12 0.95 0.89 0.88

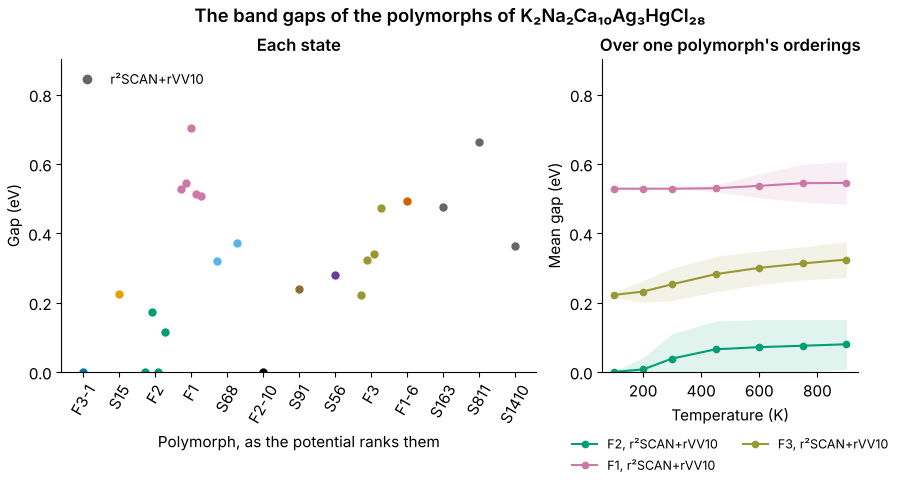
Left, the gaps of each polymorph's states that have DFT (a metal counts as 0); in r²SCAN+rVV10 F3-1 has 0.00 eV. Right, each polymorph with shared sites averaged over its own static orderings alone, with their spread shaded. In r²SCAN+rVV10 F2 has 0.04 eV at 300 K and 0.08 at 900 K; F1 has 0.53 eV at 300 K and 0.55 at 900 K; F3 has 0.25 eV at 300 K and 0.32 at 900 K.

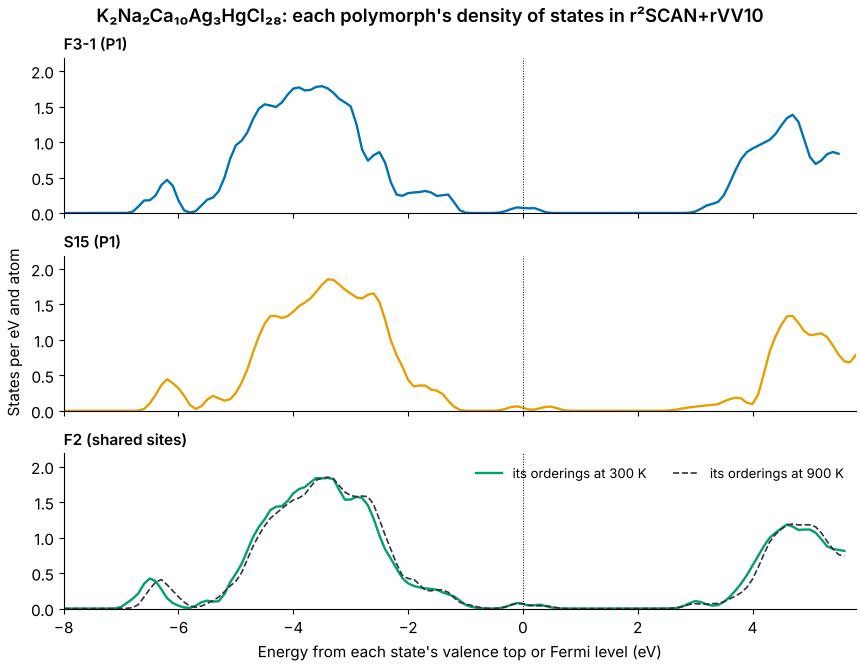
The density of states of F3-1, S15 and F2, the lowest 3 polymorphs in the potential at 300 K that have DFT. F2 is averaged over its own static orderings, as weighted at 300 and 900 K. Each state's valence top or Fermi level is put at 0, and each is smeared by 0.1 eV.
